# Ion migration: NaFeCuO2, polymorph S1

The nominal charges in NaFeCuO2 are Na +1, Fe +2, Cu +1 and O -2.

Barriers to a vacancy's hops by the climbing-image nudged elastic band, in a learned interatomic potential that is given the cell's charge. It asks whether any ion moves easily enough to conduct. Only single vacancies are followed. Interstitials, the cost of making a vacancy, its trapping by dopants, grain boundaries and electronic conduction are left out, and the nuclei are classical. In the r²SCAN+rVV10 relaxation this structure had no gap, though another spin order or a hybrid functional may open one. In a true metal the charges are only nominal, and a real vacancy would be screened. No run with vacancies was made. No barrier was checked in DFT.

## The cell

The hops below are between the numbered atoms of the cell as the potential relaxed it.

Relaxed again in the learned potential, the cell has 60 atoms, with a = 3.000, b = 15.549 and c = 15.729 Å, α = 103.7°, β = 90.0° and γ = 95.5°. Its volume is 11.821 Å³ per atom, 1.4% more than in r²SCAN+rVV10. This is the smallest cell with its shortest edges, and all directions below refer to it.

| Atom | Element | x | y | z |
| --- | --- | --- | --- | --- |
| 1 | O | 0.4979 | 0.9959 | 0.6805 |
| 2 | O | 0.1070 | 0.2141 | 0.0109 |
| 3 | O | 0.6749 | 0.3498 | 0.9828 |
| 4 | O | 0.9264 | 0.8529 | 0.7073 |
| 5 | O | 0.0017 | 0.0034 | 0.8477 |
| 6 | O | 0.1046 | 0.2093 | 0.6716 |
| 7 | O | 0.6780 | 0.3560 | 0.6556 |
| 8 | O | 0.4322 | 0.8645 | 0.8778 |
| 9 | O | 0.9985 | 0.9969 | 0.5164 |
| 10 | O | 0.6037 | 0.2075 | 0.8402 |
| 11 | O | 0.1735 | 0.3469 | 0.8168 |
| 12 | O | 0.4246 | 0.8492 | 0.5372 |
| 13 | O | 0.0070 | 0.0140 | 0.1892 |
| 14 | O | 0.6100 | 0.2200 | 0.5089 |
| 15 | O | 0.1854 | 0.3709 | 0.4926 |
| 16 | O | 0.4353 | 0.8705 | 0.2059 |
| 17 | O | 0.5030 | 0.0059 | 0.3539 |
| 18 | O | 0.6108 | 0.2216 | 0.1814 |
| 19 | O | 0.1793 | 0.3586 | 0.1527 |
| 20 | O | 0.9294 | 0.8587 | 0.3701 |
| 21 | O | 0.5067 | 0.0134 | 0.0186 |
| 22 | O | 0.1136 | 0.2272 | 0.3476 |
| 23 | O | 0.6862 | 0.3724 | 0.3215 |
| 24 | O | 0.9373 | 0.8745 | 0.0435 |
| 25 | Na | 0.5522 | 0.1043 | 0.5944 |
| 26 | Na | 0.3765 | 0.7530 | 0.6324 |
| 27 | Na | 0.7332 | 0.4664 | 0.5821 |
| 28 | Na | 0.0520 | 0.1040 | 0.7603 |
| 29 | Na | 0.8820 | 0.7639 | 0.8075 |
| 30 | Na | 0.5553 | 0.1105 | 0.9297 |
| 31 | Na | 0.3866 | 0.7731 | 0.9811 |
| 32 | Na | 0.0581 | 0.1162 | 0.1002 |
| 33 | Na | 0.2356 | 0.4712 | 0.4029 |
| 34 | Na | 0.5588 | 0.1177 | 0.2680 |
| 35 | Na | 0.0562 | 0.1124 | 0.4312 |
| 36 | Na | 0.8764 | 0.7529 | 0.4530 |
| 37 | Fe | 0.9624 | 0.9249 | 0.6098 |
| 38 | Fe | 0.1409 | 0.2817 | 0.9133 |
| 39 | Fe | 0.4654 | 0.9307 | 0.7795 |
| 40 | Fe | 0.1435 | 0.2869 | 0.5843 |
| 41 | Fe | 0.9703 | 0.9407 | 0.9488 |
| 42 | Fe | 0.6393 | 0.2786 | 0.7481 |
| 43 | Fe | 0.4715 | 0.9430 | 0.1147 |
| 44 | Fe | 0.6480 | 0.2960 | 0.4198 |
| 45 | Fe | 0.9684 | 0.9368 | 0.2782 |
| 46 | Fe | 0.6440 | 0.2880 | 0.0808 |
| 47 | Fe | 0.4645 | 0.9290 | 0.4424 |
| 48 | Fe | 0.1468 | 0.2936 | 0.2496 |
| 49 | Cu | 0.7390 | 0.4781 | 0.0052 |
| 50 | Cu | 0.2955 | 0.5911 | 0.7673 |
| 51 | Cu | 0.7315 | 0.4631 | 0.7515 |
| 52 | Cu | 0.8028 | 0.6056 | 0.8943 |
| 53 | Cu | 0.2409 | 0.4819 | 0.8798 |
| 54 | Cu | 0.3718 | 0.7435 | 0.1585 |
| 55 | Cu | 0.3037 | 0.6073 | 0.0251 |
| 56 | Cu | 0.8712 | 0.7423 | 0.2845 |
| 57 | Cu | 0.8077 | 0.6155 | 0.1541 |
| 58 | Cu | 0.2445 | 0.4889 | 0.1327 |
| 59 | Cu | 0.3041 | 0.6083 | 0.2788 |
| 60 | Cu | 0.7355 | 0.4709 | 0.2526 |

For Cu, 36 distinct hops of 2.40 to 3.00 Å were tried. No band converged in three tries of up to 400 steps, so there is no barrier to give.

With no vacancies put in, the molecular dynamics of the perfect crystal resolved a D for Cu at 875, 1150 and 1450 K (only as an upper limit at 875 K). At 1450 K it was 2.9 × 10⁻⁵ cm²/s, with 58 of 60 atoms beyond 2 Å and 35 beyond 6 Å. Of the other atoms 11% went beyond 2 Å, so this may be a part of the box that slid, and not this ion's own motion.

For Na, 38 distinct hops of 2.99 to 5.58 Å were tried. No band converged in three tries of up to 400 steps, so there is no barrier to give.

With no vacancies put in, the molecular dynamics of the perfect crystal resolved a D for Na at 875, 1150 and 1450 K (only as an upper limit at 875 and 1150 K). At 1450 K it was 8.7 × 10⁻⁶ cm²/s, with 26 of 60 atoms beyond 2 Å and 10 beyond 6 Å. Of the other atoms 24% went beyond 2 Å, so this may be a part of the box that slid, and not this ion's own motion.

For Fe, 37 distinct hops of 2.99 to 5.44 Å were tried. No band converged in three tries of up to 400 steps, so there is no barrier to give.

With no vacancies put in, no diffusion of Fe through the framework was resolved in 40 ps at up to 1450 K.

## Hops of an O vacancy

Taking out one O ion leaves a cell of charge +2, by the nominal charges, and that was given to the potential. The box was 4×1×1 cells, with 240 sites and a width of 11.9 Å. All energies are differences at one charge. Shaken and relaxed before any ion was taken out, the box fell by -4.90 meV per atom into a distortion that moves an atom by up to 0.11 Å. The hops start from that, so copies under the cell's symmetry are only nearly alike. In Cm the cell's 24 O sites are of 24 kinds, with 314 distinct hops of up to 6.5 Å. The shortest, and any others needed to join the sites, were calculated, 49 in all. A longer hop, or a way through another element's sites, can be easier, so the barriers below are upper bounds in that respect.

For each hop both ends were relaxed, and a band of seven images between them was relaxed with its highest image climbing to the saddle, until no nudged force was over 0.03 eV/Å. Each band follows, with the moving ion's fractional coordinates. Energies are measured from the lowest point of all the bands, which is the vacancy's lowest form and can lie between two sites. A band can settle on a ridge or fail to converge, so those that failed, and those within 0.25 eV of the highest crossing, were tried twice more from other starts. The lowest is kept.

Hop 1 takes the ion from the site of atom 3 in cell [−1 0 −1] to that of atom 2. At the highest image its neighbours are Fe at 1.81, Fe at 1.82, Fe at 2.37, O at 2.50, O at 2.53, Na at 2.59 Å. The tries that converged had saddles at 1.820, 1.821 and 1.820 eV.

| Path (Å) | x | y | z | Energy (eV) |
| --- | --- | --- | --- | --- |
| 0.00 | -0.309 | 0.347 | -0.017 | 0.787 |
| 0.53 | -0.308 | 0.345 | -0.017 | 0.753 |
| 1.05 | -0.308 | 0.344 | -0.016 | 0.718 |
| 1.57 | -0.278 | 0.331 | -0.015 | 0.847 |
| 2.09 | -0.225 | 0.305 | -0.013 | 1.437 |
| 2.59 | -0.163 | 0.278 | -0.010 | 1.820 |
| 3.32 | -0.026 | 0.250 | 0.001 | 0.971 |
| 4.07 | 0.084 | 0.226 | 0.010 | 0.044 |
| 4.83 | 0.095 | 0.221 | 0.010 | 0.012 |

Hop 2 takes the ion from the site of atom 19 in cell [0 0 0] to that of atom 18. At the highest image its neighbours are Fe at 1.81, Fe at 1.83, Fe at 2.42, O at 2.55, O at 2.58, O at 2.65 Å. The tries that converged had saddles at 1.697, 1.678 and 1.708 eV.

| Path (Å) | x | y | z | Energy (eV) |
| --- | --- | --- | --- | --- |
| 0.00 | 0.200 | 0.356 | 0.151 | 0.812 |
| 0.75 | 0.201 | 0.357 | 0.152 | 0.815 |
| 1.48 | 0.256 | 0.330 | 0.156 | 1.255 |
| 2.20 | 0.349 | 0.295 | 0.162 | 1.678 |
| 2.96 | 0.487 | 0.265 | 0.174 | 0.905 |
| 3.72 | 0.585 | 0.235 | 0.181 | 0.059 |
| 4.48 | 0.601 | 0.229 | 0.181 | 0.010 |
| 5.25 | 0.601 | 0.229 | 0.181 | 0.004 |
| 6.01 | 0.600 | 0.228 | 0.181 | 0.012 |

Hop 3 takes the ion from the site of atom 11 in cell [1 0 0] to that of atom 10. At the highest image its neighbours are Fe at 1.81, Fe at 1.83, Fe at 2.22, O at 2.50, O at 2.53, Na at 2.66 Å. The tries that converged had saddles at 1.816, 1.820 and 1.816 eV.

| Path (Å) | x | y | z | Energy (eV) |
| --- | --- | --- | --- | --- |
| 0.00 | 1.161 | 0.345 | 0.820 | 0.768 |
| 0.63 | 1.142 | 0.338 | 0.820 | 0.794 |
| 1.25 | 1.054 | 0.311 | 0.821 | 1.358 |
| 1.86 | 0.959 | 0.278 | 0.822 | 1.816 |
| 2.45 | 0.830 | 0.252 | 0.828 | 1.353 |
| 3.05 | 0.699 | 0.231 | 0.836 | 0.369 |
| 3.67 | 0.624 | 0.214 | 0.840 | 0.008 |
| 4.31 | 0.620 | 0.213 | 0.839 | 0.010 |
| 4.94 | 0.619 | 0.212 | 0.840 | 0.014 |

Hop 4 takes the ion from the site of atom 24 in cell [−1 −1 0] to that of atom 21. At the highest image its neighbours are Fe at 1.81, Fe at 1.82, Na at 2.52, O at 2.57, O at 2.59, O at 2.60 Å. The tries that converged had saddles at 2.034, 2.042 and 2.036 eV.

| Path (Å) | x | y | z | Energy (eV) |
| --- | --- | --- | --- | --- |
| 0.00 | -0.045 | -0.122 | 0.043 | 0.859 |
| 0.69 | -0.046 | -0.123 | 0.042 | 0.815 |
| 1.39 | -0.037 | -0.119 | 0.042 | 0.826 |
| 2.08 | 0.063 | -0.089 | 0.039 | 1.459 |
| 2.76 | 0.206 | -0.058 | 0.032 | 2.034 |
| 3.40 | 0.341 | -0.030 | 0.025 | 1.476 |
| 4.06 | 0.456 | -0.001 | 0.020 | 0.641 |
| 4.73 | 0.496 | 0.011 | 0.020 | 0.536 |
| 5.41 | 0.494 | 0.011 | 0.020 | 0.593 |

Hop 5 takes the ion from the site of atom 11 in cell [0 0 0] to that of atom 6. At the highest image its neighbours are Fe at 1.80, Fe at 1.80, Fe at 2.43, O at 2.56, O at 2.56, O at 2.69 Å. The tries that converged had saddles at 2.111, 2.126 and 2.136 eV.

| Path (Å) | x | y | z | Energy (eV) |
| --- | --- | --- | --- | --- |
| 0.00 | 0.173 | 0.346 | 0.814 | 0.980 |
| 0.70 | 0.174 | 0.346 | 0.815 | 0.958 |
| 1.37 | 0.161 | 0.318 | 0.790 | 1.526 |
| 2.04 | 0.143 | 0.286 | 0.758 | 2.111 |
| 2.49 | 0.132 | 0.266 | 0.734 | 1.769 |
| 2.95 | 0.123 | 0.248 | 0.710 | 1.006 |
| 3.41 | 0.113 | 0.229 | 0.689 | 0.275 |
| 3.88 | 0.108 | 0.217 | 0.678 | 0.029 |
| 4.34 | 0.107 | 0.215 | 0.676 | 0.013 |

Hop 6 takes the ion from the site of atom 14 in cell [0 0 0] to that of atom 7. At the highest image its neighbours are Fe at 1.81, Fe at 1.81, Na at 2.33, Fe at 2.49, Fe at 2.63, O at 2.65 Å. The tries that converged had saddles at 2.160, 2.160 and 2.153 eV.

| Path (Å) | x | y | z | Energy (eV) |
| --- | --- | --- | --- | --- |
| 0.00 | 0.612 | 0.224 | 0.512 | 0.588 |
| 0.68 | 0.611 | 0.222 | 0.511 | 0.560 |
| 1.37 | 0.618 | 0.239 | 0.524 | 0.759 |
| 2.04 | 0.633 | 0.268 | 0.554 | 1.665 |
| 2.71 | 0.648 | 0.298 | 0.589 | 2.153 |
| 3.40 | 0.662 | 0.325 | 0.627 | 1.606 |
| 4.10 | 0.675 | 0.350 | 0.652 | 0.980 |
| 4.80 | 0.676 | 0.354 | 0.653 | 0.950 |
| 5.49 | 0.677 | 0.355 | 0.653 | 0.993 |

Hop 7 takes the ion from the site of atom 17 in cell [0 1 0] to that of atom 16. At the highest image its neighbours are Fe at 1.79, Fe at 1.80, Fe at 2.48, O at 2.57, O at 2.58, O at 2.70 Å. The tries that converged had saddles at 2.117, 2.119 and 2.121 eV.

| Path (Å) | x | y | z | Energy (eV) |
| --- | --- | --- | --- | --- |
| 0.00 | 0.503 | 1.004 | 0.350 | 0.313 |
| 0.65 | 0.502 | 1.003 | 0.349 | 0.285 |
| 1.30 | 0.503 | 1.004 | 0.350 | 0.304 |
| 1.95 | 0.495 | 0.987 | 0.335 | 0.588 |
| 2.60 | 0.482 | 0.962 | 0.303 | 1.540 |
| 3.24 | 0.468 | 0.933 | 0.269 | 2.117 |
| 4.08 | 0.447 | 0.893 | 0.229 | 1.350 |
| 4.93 | 0.436 | 0.872 | 0.209 | 0.918 |
| 5.77 | 0.435 | 0.871 | 0.209 | 0.952 |

Hop 8 takes the ion from the site of atom 20 in cell [0 0 0] to that of atom 9. At the highest image its neighbours are Fe at 1.80, Fe at 1.80, Na at 2.35, Fe at 2.58, O at 2.64, O at 2.65 Å. The tries that converged had saddles at 2.357, 2.356 and 2.342 eV.

| Path (Å) | x | y | z | Energy (eV) |
| --- | --- | --- | --- | --- |
| 0.00 | 0.930 | 0.859 | 0.372 | 1.007 |
| 0.68 | 0.929 | 0.860 | 0.372 | 0.966 |
| 1.42 | 0.931 | 0.864 | 0.375 | 0.996 |
| 2.14 | 0.945 | 0.891 | 0.403 | 1.770 |
| 2.84 | 0.959 | 0.917 | 0.442 | 2.342 |
| 3.38 | 0.970 | 0.940 | 0.470 | 1.999 |
| 3.91 | 0.984 | 0.966 | 0.494 | 1.229 |
| 4.46 | 0.996 | 0.991 | 0.511 | 0.733 |
| 5.02 | 0.997 | 0.996 | 0.514 | 0.733 |

Hop 9 takes the ion from the site of atom 10 in cell [0 0 0] to that of atom 3. At the highest image its neighbours are Fe at 1.80, Fe at 1.80, Fe at 2.52, O at 2.56, O at 2.56, O at 2.66 Å. The tries that converged had saddles at 2.013, 2.014 and 2.013 eV.

| Path (Å) | x | y | z | Energy (eV) |
| --- | --- | --- | --- | --- |
| 0.00 | 0.607 | 0.215 | 0.845 | 0.012 |
| 0.46 | 0.612 | 0.225 | 0.853 | 0.104 |
| 0.94 | 0.622 | 0.244 | 0.872 | 0.685 |
| 1.41 | 0.632 | 0.264 | 0.896 | 1.591 |
| 1.89 | 0.642 | 0.286 | 0.922 | 2.013 |
| 2.25 | 0.651 | 0.304 | 0.939 | 1.762 |
| 2.61 | 0.660 | 0.322 | 0.956 | 1.237 |
| 2.99 | 0.667 | 0.336 | 0.971 | 0.852 |
| 3.38 | 0.673 | 0.346 | 0.979 | 0.768 |

Hop 10 takes the ion from the site of atom 16 in cell [−1 −1 0] to that of atom 13. At the highest image its neighbours are Fe at 1.81, Fe at 1.82, Fe at 2.27, O at 2.50, O at 2.50, Na at 2.65 Å. The tries that converged had saddles at 2.064, 2.080 and 2.059 eV.

| Path (Å) | x | y | z | Energy (eV) |
| --- | --- | --- | --- | --- |
| 0.00 | -0.555 | -0.130 | 0.204 | 0.847 |
| 0.65 | -0.528 | -0.121 | 0.204 | 0.922 |
| 1.30 | -0.450 | -0.089 | 0.207 | 1.626 |
| 1.94 | -0.345 | -0.054 | 0.207 | 2.059 |
| 2.80 | -0.148 | -0.020 | 0.196 | 1.124 |
| 3.67 | -0.012 | 0.009 | 0.188 | 0.314 |
| 4.55 | -0.009 | 0.009 | 0.188 | 0.288 |
| 5.44 | -0.009 | 0.009 | 0.188 | 0.308 |
| 6.33 | -0.008 | 0.010 | 0.188 | 0.312 |

Hop 11 takes the ion from the site of atom 24 in cell [−1 −1 0] to that of atom 13. At the highest image its neighbours are Fe at 1.80, Fe at 1.81, Fe at 2.55, O at 2.56, O at 2.56, O at 2.67 Å. The tries that converged had saddles at 2.183, 2.186 and 2.183 eV.

| Path (Å) | x | y | z | Energy (eV) |
| --- | --- | --- | --- | --- |
| 0.00 | -0.061 | -0.124 | 0.046 | 0.898 |
| 0.59 | -0.063 | -0.126 | 0.045 | 0.859 |
| 1.18 | -0.057 | -0.112 | 0.055 | 0.945 |
| 1.77 | -0.042 | -0.084 | 0.078 | 1.667 |
| 2.36 | -0.028 | -0.055 | 0.108 | 2.183 |
| 3.12 | -0.013 | -0.023 | 0.149 | 1.393 |
| 3.86 | 0.003 | 0.007 | 0.181 | 0.550 |
| 4.60 | 0.005 | 0.011 | 0.184 | 0.535 |
| 5.34 | 0.005 | 0.011 | 0.185 | 0.595 |

Hop 12 takes the ion from the site of atom 8 in cell [−1 −1 0] to that of atom 5. At the highest image its neighbours are Fe at 1.83, Fe at 1.84, Na at 2.41, Fe at 2.54, O at 2.61, O at 2.61 Å. The tries that converged had saddles at 2.219, 2.216 and 2.276 eV.

| Path (Å) | x | y | z | Energy (eV) |
| --- | --- | --- | --- | --- |
| 0.00 | -0.551 | -0.133 | 0.878 | 0.964 |
| 0.67 | -0.551 | -0.132 | 0.877 | 0.942 |
| 1.35 | -0.528 | -0.122 | 0.876 | 1.011 |
| 2.01 | -0.423 | -0.095 | 0.870 | 1.696 |
| 2.67 | -0.278 | -0.068 | 0.860 | 2.216 |
| 3.10 | -0.186 | -0.049 | 0.855 | 2.016 |
| 3.54 | -0.103 | -0.029 | 0.851 | 1.438 |
| 3.99 | -0.037 | -0.009 | 0.849 | 0.950 |
| 4.42 | -0.007 | 0.002 | 0.849 | 0.852 |

Hop 13 takes the ion from the site of atom 19 in cell [0 0 0] to that of atom 2. At the highest image its neighbours are Fe at 1.80, Fe at 1.81, Fe at 2.27, O at 2.50, O at 2.50, Na at 2.58 Å. The tries that converged had saddles at 1.774, 1.815 and 1.808 eV.

| Path (Å) | x | y | z | Energy (eV) |
| --- | --- | --- | --- | --- |
| 0.00 | 0.178 | 0.356 | 0.147 | 0.787 |
| 0.69 | 0.178 | 0.355 | 0.147 | 0.738 |
| 1.39 | 0.178 | 0.355 | 0.146 | 0.747 |
| 2.10 | 0.164 | 0.327 | 0.126 | 1.243 |
| 2.82 | 0.142 | 0.287 | 0.098 | 1.774 |
| 3.43 | 0.128 | 0.260 | 0.067 | 1.281 |
| 4.04 | 0.115 | 0.238 | 0.035 | 0.315 |
| 4.64 | 0.109 | 0.221 | 0.017 | 0.004 |
| 5.23 | 0.110 | 0.221 | 0.017 | 0.013 |

Hop 14 takes the ion from the site of atom 22 in cell [0 0 0] to that of atom 15. At the highest image its neighbours are Fe at 1.83, Fe at 1.83, Na at 2.36, Fe at 2.63, O at 2.69, O at 2.69 Å. The tries that converged had saddles at 2.388, 2.397 and 2.388 eV.

| Path (Å) | x | y | z | Energy (eV) |
| --- | --- | --- | --- | --- |
| 0.00 | 0.115 | 0.231 | 0.350 | 1.134 |
| 0.75 | 0.116 | 0.234 | 0.350 | 1.104 |
| 1.50 | 0.123 | 0.248 | 0.355 | 1.207 |
| 2.22 | 0.141 | 0.285 | 0.376 | 1.929 |
| 2.94 | 0.156 | 0.318 | 0.412 | 2.388 |
| 3.61 | 0.169 | 0.342 | 0.450 | 2.016 |
| 4.29 | 0.180 | 0.362 | 0.481 | 1.123 |
| 5.01 | 0.185 | 0.371 | 0.489 | 0.988 |
| 5.73 | 0.186 | 0.371 | 0.490 | 1.013 |

Hop 15 takes the ion from the site of atom 7 in cell [−1 0 0] to that of atom 6. At the highest image its neighbours are Fe at 1.81, Fe at 1.83, Fe at 2.30, O at 2.54, O at 2.57, O at 2.64 Å. The tries that converged had saddles at 2.460, 2.482 and 2.474 eV.

| Path (Å) | x | y | z | Energy (eV) |
| --- | --- | --- | --- | --- |
| 0.00 | -0.317 | 0.356 | 0.657 | 0.979 |
| 0.69 | -0.317 | 0.355 | 0.658 | 0.940 |
| 1.38 | -0.304 | 0.348 | 0.659 | 0.979 |
| 2.05 | -0.242 | 0.316 | 0.659 | 1.880 |
| 2.72 | -0.158 | 0.282 | 0.659 | 2.460 |
| 3.29 | -0.058 | 0.256 | 0.664 | 1.964 |
| 3.86 | 0.039 | 0.233 | 0.669 | 0.991 |
| 4.45 | 0.093 | 0.214 | 0.673 | 0.599 |
| 5.05 | 0.098 | 0.212 | 0.673 | 0.588 |

Hop 16 takes the ion from the site of atom 4 in cell [−1 0 0] to that of atom 1. At the highest image its neighbours are Fe at 1.83, Fe at 1.84, Na at 2.40, Fe at 2.49, O at 2.60, O at 2.62 Å. The tries that converged had saddles at 2.544, 2.544 and 2.546 eV.

| Path (Å) | x | y | z | Energy (eV) |
| --- | --- | --- | --- | --- |
| 0.00 | -0.063 | 0.854 | 0.707 | 0.997 |
| 0.69 | -0.066 | 0.853 | 0.706 | 0.971 |
| 1.37 | -0.033 | 0.864 | 0.705 | 1.059 |
| 2.06 | 0.081 | 0.892 | 0.699 | 1.975 |
| 2.75 | 0.233 | 0.920 | 0.690 | 2.544 |
| 3.42 | 0.363 | 0.951 | 0.683 | 2.034 |
| 4.08 | 0.459 | 0.982 | 0.681 | 1.224 |
| 4.76 | 0.492 | 0.995 | 0.681 | 1.128 |
| 5.43 | 0.491 | 0.994 | 0.681 | 1.161 |

Hop 17 takes the ion from the site of atom 21 in cell [0 1 1] to that of atom 8. At the highest image its neighbours are Fe at 1.81, Fe at 1.81, Fe at 2.42, Na at 2.53, O at 2.53, O at 2.54 Å. The tries that converged had saddles at 2.471, 2.540 and 2.554 eV.

| Path (Å) | x | y | z | Energy (eV) |
| --- | --- | --- | --- | --- |
| 0.00 | 0.505 | 1.012 | 1.015 | 0.844 |
| 0.45 | 0.500 | 1.000 | 1.005 | 0.968 |
| 0.89 | 0.491 | 0.984 | 0.984 | 1.522 |
| 1.32 | 0.482 | 0.966 | 0.961 | 2.177 |
| 1.75 | 0.471 | 0.946 | 0.939 | 2.471 |
| 2.43 | 0.453 | 0.910 | 0.909 | 1.848 |
| 3.12 | 0.438 | 0.875 | 0.885 | 0.897 |
| 3.82 | 0.433 | 0.864 | 0.878 | 0.817 |
| 4.52 | 0.433 | 0.865 | 0.879 | 0.860 |

Hop 18 takes the ion from the site of atom 20 in cell [0 −1 0] to that of atom 17. At the highest image its neighbours are Fe at 1.81, Fe at 1.82, Fe at 2.35, O at 2.52, O at 2.55, O at 2.71 Å. The tries that converged had saddles at 2.478, 2.460 and 2.461 eV.

| Path (Å) | x | y | z | Energy (eV) |
| --- | --- | --- | --- | --- |
| 0.00 | 0.925 | -0.141 | 0.368 | 0.952 |
| 0.78 | 0.921 | -0.140 | 0.368 | 0.911 |
| 1.60 | 0.921 | -0.137 | 0.368 | 0.932 |
| 2.40 | 0.864 | -0.106 | 0.367 | 1.704 |
| 3.20 | 0.768 | -0.063 | 0.367 | 2.460 |
| 3.75 | 0.666 | -0.040 | 0.361 | 1.945 |
| 4.31 | 0.568 | -0.018 | 0.356 | 1.083 |
| 4.87 | 0.514 | 0.002 | 0.353 | 0.725 |
| 5.46 | 0.512 | 0.004 | 0.353 | 0.736 |

Hop 19 takes the ion from the site of atom 12 in cell [0 0 0] to that of atom 1. At the highest image its neighbours are Fe at 1.80, Fe at 1.80, Na at 2.46, O at 2.63, O at 2.63, O at 2.70 Å. The tries that converged had saddles at 2.725, 2.665 and 2.667 eV.

| Path (Å) | x | y | z | Energy (eV) |
| --- | --- | --- | --- | --- |
| 0.00 | 0.426 | 0.850 | 0.539 | 0.997 |
| 0.59 | 0.424 | 0.850 | 0.539 | 0.964 |
| 1.20 | 0.425 | 0.851 | 0.539 | 0.965 |
| 1.80 | 0.436 | 0.869 | 0.555 | 1.357 |
| 2.40 | 0.448 | 0.893 | 0.584 | 2.288 |
| 2.99 | 0.460 | 0.918 | 0.613 | 2.665 |
| 3.91 | 0.482 | 0.963 | 0.656 | 1.713 |
| 4.83 | 0.498 | 0.995 | 0.678 | 1.094 |
| 5.74 | 0.498 | 0.994 | 0.679 | 1.142 |

Hop 20 takes the ion from the site of atom 23 in cell [0 0 0] to that of atom 18. At the highest image its neighbours are Fe at 1.80, Fe at 1.80, O at 2.57, O at 2.58, Cu at 2.61, O at 2.62 Å. The tries that converged had saddles at 2.636, 2.636 and 2.634 eV.

| Path (Å) | x | y | z | Energy (eV) |
| --- | --- | --- | --- | --- |
| 0.00 | 0.687 | 0.373 | 0.321 | 0.813 |
| 0.48 | 0.681 | 0.361 | 0.313 | 0.917 |
| 0.95 | 0.670 | 0.340 | 0.295 | 1.508 |
| 1.42 | 0.658 | 0.316 | 0.274 | 2.234 |
| 1.90 | 0.645 | 0.290 | 0.253 | 2.634 |
| 2.34 | 0.634 | 0.270 | 0.232 | 2.239 |
| 2.78 | 0.625 | 0.250 | 0.210 | 1.448 |
| 3.22 | 0.616 | 0.234 | 0.191 | 0.890 |
| 3.67 | 0.612 | 0.226 | 0.183 | 0.829 |

Hop 21 takes the ion from the site of atom 5 in cell [1 1 0] to that of atom 4. At the highest image its neighbours are Fe at 1.81, Fe at 1.81, Na at 2.53, O at 2.61, O at 2.61, O at 2.64 Å. The tries that converged had saddles at 2.744, 2.744 and 2.747 eV.

| Path (Å) | x | y | z | Energy (eV) |
| --- | --- | --- | --- | --- |
| 0.00 | 1.001 | 1.002 | 0.846 | 1.161 |
| 0.70 | 1.001 | 1.002 | 0.846 | 1.125 |
| 1.40 | 0.996 | 0.992 | 0.839 | 1.187 |
| 2.09 | 0.979 | 0.960 | 0.812 | 2.109 |
| 2.77 | 0.963 | 0.927 | 0.779 | 2.744 |
| 3.45 | 0.947 | 0.894 | 0.745 | 2.106 |
| 4.13 | 0.932 | 0.865 | 0.717 | 1.048 |
| 4.78 | 0.927 | 0.854 | 0.709 | 0.926 |
| 5.43 | 0.928 | 0.853 | 0.708 | 0.965 |

Hop 22 takes the ion from the site of atom 23 in cell [0 0 0] to that of atom 22. At the highest image its neighbours are Fe at 1.84, Fe at 1.84, Na at 2.35, Fe at 2.48, Fe at 2.61, O at 2.63 Å. The tries that converged had saddles at 2.255, 2.240 and 2.266 eV.

| Path (Å) | x | y | z | Energy (eV) |
| --- | --- | --- | --- | --- |
| 0.00 | 0.681 | 0.375 | 0.322 | 1.017 |
| 0.80 | 0.679 | 0.373 | 0.323 | 0.971 |
| 1.62 | 0.675 | 0.371 | 0.323 | 0.981 |
| 2.44 | 0.586 | 0.343 | 0.328 | 1.569 |
| 3.26 | 0.413 | 0.309 | 0.337 | 2.240 |
| 3.92 | 0.272 | 0.278 | 0.342 | 1.769 |
| 4.58 | 0.164 | 0.249 | 0.346 | 1.022 |
| 5.24 | 0.128 | 0.234 | 0.347 | 0.824 |
| 5.91 | 0.127 | 0.232 | 0.347 | 0.827 |

Hop 23 takes the ion from the site of atom 12 in cell [0 0 0] to that of atom 9. At the highest image its neighbours are Fe at 1.83, Fe at 1.84, Na at 2.43, Fe at 2.47, O at 2.57, O at 2.63 Å. The tries that converged had saddles at 2.551, 2.623 and 2.550 eV.

| Path (Å) | x | y | z | Energy (eV) |
| --- | --- | --- | --- | --- |
| 0.00 | 0.430 | 0.850 | 0.536 | 1.007 |
| 0.73 | 0.429 | 0.850 | 0.535 | 0.972 |
| 1.45 | 0.456 | 0.860 | 0.535 | 1.083 |
| 2.16 | 0.570 | 0.888 | 0.530 | 1.957 |
| 2.88 | 0.730 | 0.917 | 0.522 | 2.550 |
| 3.62 | 0.876 | 0.952 | 0.517 | 1.923 |
| 4.38 | 0.975 | 0.988 | 0.517 | 1.141 |
| 5.17 | 0.991 | 0.996 | 0.516 | 1.094 |
| 5.96 | 0.991 | 0.996 | 0.516 | 1.141 |

Hop 24 takes the ion from the site of atom 15 in cell [1 0 0] to that of atom 14. At the highest image its neighbours are Fe at 1.83, Fe at 1.84, Fe at 2.51, O at 2.56, Fe at 2.57, Na at 2.59 Å. The tries that converged had saddles at 2.621, 2.642 and 2.652 eV.

| Path (Å) | x | y | z | Energy (eV) |
| --- | --- | --- | --- | --- |
| 0.00 | 1.186 | 0.372 | 0.494 | 0.989 |
| 0.66 | 1.185 | 0.372 | 0.494 | 0.953 |
| 1.29 | 1.186 | 0.372 | 0.494 | 0.966 |
| 1.90 | 1.125 | 0.351 | 0.497 | 1.387 |
| 2.49 | 1.013 | 0.327 | 0.500 | 2.227 |
| 3.08 | 0.891 | 0.299 | 0.503 | 2.621 |
| 4.00 | 0.712 | 0.254 | 0.508 | 1.694 |
| 4.94 | 0.611 | 0.218 | 0.510 | 1.100 |
| 5.90 | 0.616 | 0.221 | 0.509 | 1.139 |

Hop 25 takes the ion from the site of atom 22 in cell [1 0 0] to that of atom 14. At the highest image its neighbours are Fe at 1.82, Na at 2.09, Na at 2.51, Fe at 2.52, Na at 2.60, Fe at 2.65 Å. The tries that converged had saddles at 2.509, 2.506 and 2.506 eV.

| Path (Å) | x | y | z | Energy (eV) |
| --- | --- | --- | --- | --- |
| 0.00 | 1.109 | 0.228 | 0.349 | 0.993 |
| 0.56 | 1.110 | 0.228 | 0.349 | 0.961 |
| 1.13 | 1.098 | 0.228 | 0.352 | 0.986 |
| 1.69 | 1.044 | 0.220 | 0.374 | 1.461 |
| 2.24 | 0.948 | 0.214 | 0.397 | 2.230 |
| 2.77 | 0.855 | 0.212 | 0.423 | 2.506 |
| 3.65 | 0.739 | 0.217 | 0.470 | 1.765 |
| 4.53 | 0.618 | 0.220 | 0.505 | 0.971 |
| 5.43 | 0.615 | 0.220 | 0.507 | 1.014 |

Hop 26 takes the ion from the site of atom 24 in cell [0 0 0] to that of atom 16. At the highest image its neighbours are Fe at 1.87, Cu at 1.88, Na at 2.40, Cu at 2.52, Fe at 2.57, O at 2.66 Å. The tries that converged had saddles at 1.442, 1.429 and 1.434 eV.

| Path (Å) | x | y | z | Energy (eV) |
| --- | --- | --- | --- | --- |
| 0.00 | 0.928 | 0.871 | 0.044 | 0.308 |
| 0.76 | 0.921 | 0.870 | 0.045 | 0.290 |
| 1.51 | 0.881 | 0.855 | 0.068 | 0.626 |
| 2.26 | 0.764 | 0.837 | 0.097 | 1.080 |
| 3.00 | 0.672 | 0.843 | 0.130 | 1.429 |
| 3.47 | 0.620 | 0.852 | 0.156 | 1.264 |
| 3.94 | 0.539 | 0.860 | 0.179 | 0.876 |
| 4.42 | 0.451 | 0.868 | 0.199 | 0.535 |
| 4.92 | 0.438 | 0.869 | 0.202 | 0.525 |

Hop 27 takes the ion from the site of atom 24 in cell [−1 0 1] to that of atom 8. At the highest image its neighbours are Fe at 1.82, Na at 2.12, Na at 2.28, Na at 2.31, O at 2.72, O at 2.73 Å. The tries that converged had saddles at 1.763, 1.766 and 1.762 eV.

| Path (Å) | x | y | z | Energy (eV) |
| --- | --- | --- | --- | --- |
| 0.00 | -0.059 | 0.874 | 1.039 | 0.851 |
| 0.63 | -0.055 | 0.873 | 1.039 | 0.842 |
| 1.25 | 0.012 | 0.867 | 1.023 | 1.077 |
| 1.86 | 0.094 | 0.854 | 0.993 | 1.551 |
| 2.45 | 0.145 | 0.842 | 0.960 | 1.762 |
| 3.29 | 0.300 | 0.847 | 0.925 | 1.376 |
| 4.12 | 0.406 | 0.860 | 0.893 | 0.709 |
| 4.96 | 0.423 | 0.863 | 0.881 | 0.549 |
| 5.80 | 0.424 | 0.863 | 0.880 | 0.528 |

Hop 28 takes the ion from the site of atom 11 in cell [0 0 0] to that of atom 7. At the highest image its neighbours are Cu at 1.90, Fe at 1.90, Cu at 2.26, Cu at 2.27, Fe at 2.60, O at 2.67 Å. The tries that converged had saddles at 1.772, 1.775 and 1.773 eV.

| Path (Å) | x | y | z | Energy (eV) |
| --- | --- | --- | --- | --- |
| 0.00 | 0.178 | 0.348 | 0.817 | 0.588 |
| 0.94 | 0.184 | 0.349 | 0.816 | 0.630 |
| 1.86 | 0.192 | 0.353 | 0.811 | 0.723 |
| 2.77 | 0.309 | 0.377 | 0.775 | 1.420 |
| 3.67 | 0.433 | 0.383 | 0.736 | 1.772 |
| 4.45 | 0.527 | 0.371 | 0.692 | 1.018 |
| 5.23 | 0.661 | 0.360 | 0.661 | 0.113 |
| 6.03 | 0.677 | 0.358 | 0.657 | 0.007 |
| 6.83 | 0.677 | 0.357 | 0.657 | 0.016 |

Hop 29 takes the ion from the site of atom 9 in cell [−1 0 0] to that of atom 1. At the highest image its neighbours are Fe at 1.80, Na at 2.07, Na at 2.52, Na at 2.55, Fe at 2.55, O at 2.69 Å. The tries that converged had saddles at 2.712, 2.688 and 2.692 eV.

| Path (Å) | x | y | z | Energy (eV) |
| --- | --- | --- | --- | --- |
| 0.00 | 0.005 | 0.997 | 0.518 | 0.998 |
| 0.76 | 0.006 | 0.998 | 0.517 | 0.970 |
| 1.51 | 0.027 | 0.997 | 0.526 | 1.064 |
| 2.26 | 0.149 | 1.003 | 0.560 | 1.995 |
| 3.01 | 0.240 | 1.008 | 0.601 | 2.688 |
| 3.73 | 0.372 | 1.004 | 0.633 | 2.081 |
| 4.46 | 0.459 | 0.998 | 0.667 | 1.125 |
| 5.20 | 0.498 | 0.997 | 0.678 | 0.969 |
| 5.92 | 0.493 | 0.996 | 0.679 | 1.001 |

Hop 30 takes the ion from the site of atom 17 in cell [0 1 0] to that of atom 9. At the highest image its neighbours are Fe at 1.80, Na at 2.07, Na at 2.43, Na at 2.47, O at 2.66, Fe at 2.68 Å. The tries that converged had saddles at 2.520, 2.517 and 2.553 eV.

| Path (Å) | x | y | z | Energy (eV) |
| --- | --- | --- | --- | --- |
| 0.00 | 0.509 | 1.005 | 0.356 | 1.007 |
| 0.52 | 0.532 | 1.006 | 0.364 | 1.079 |
| 1.04 | 0.610 | 1.012 | 0.386 | 1.582 |
| 1.53 | 0.669 | 1.017 | 0.413 | 2.246 |
| 2.02 | 0.727 | 1.020 | 0.440 | 2.517 |
| 2.54 | 0.827 | 1.015 | 0.462 | 2.328 |
| 3.07 | 0.920 | 1.009 | 0.483 | 1.622 |
| 3.60 | 0.971 | 1.001 | 0.506 | 1.062 |
| 4.15 | 0.995 | 0.998 | 0.514 | 0.954 |

Hop 31 takes the ion from the site of atom 22 in cell [1 0 0] to that of atom 18. At the highest image its neighbours are Fe at 1.82, Na at 2.08, Fe at 2.41, Fe at 2.51, O at 2.60, O at 2.64 Å. The tries that converged had saddles at 2.382, 2.396 and 2.386 eV.

| Path (Å) | x | y | z | Energy (eV) |
| --- | --- | --- | --- | --- |
| 0.00 | 1.109 | 0.228 | 0.345 | 0.886 |
| 0.87 | 1.109 | 0.227 | 0.346 | 0.817 |
| 1.73 | 1.105 | 0.230 | 0.342 | 0.855 |
| 2.59 | 0.976 | 0.227 | 0.309 | 1.635 |
| 3.44 | 0.844 | 0.223 | 0.265 | 2.382 |
| 4.20 | 0.722 | 0.223 | 0.227 | 1.788 |
| 4.96 | 0.647 | 0.225 | 0.192 | 1.065 |
| 5.73 | 0.619 | 0.224 | 0.184 | 0.978 |
| 6.50 | 0.619 | 0.223 | 0.183 | 1.020 |

Hop 32 takes the ion from the site of atom 1 in cell [−1 0 0] to that of atom 1. At the highest image its neighbours are Fe at 1.79, Na at 2.04, Na at 2.55, Na at 2.57, O at 2.68, O at 2.71 Å.

| Path (Å) | x | y | z | Energy (eV) |
| --- | --- | --- | --- | --- |
| 0.00 | -0.489 | 0.997 | 0.681 | 0.998 |
| 0.49 | -0.420 | 0.998 | 0.682 | 1.160 |
| 0.98 | -0.285 | 1.003 | 0.685 | 1.811 |
| 1.45 | -0.142 | 1.007 | 0.683 | 2.600 |
| 1.93 | 0.000 | 1.009 | 0.681 | 2.956 |
| 2.41 | 0.144 | 1.007 | 0.683 | 2.615 |
| 2.91 | 0.288 | 1.003 | 0.685 | 1.797 |
| 3.40 | 0.420 | 0.998 | 0.682 | 1.147 |
| 3.90 | 0.487 | 0.997 | 0.681 | 0.997 |

Hop 33 takes the ion from the site of atom 2 in cell [−1 0 0] to that of atom 2. At the highest image its neighbours are Fe at 1.80, Na at 2.04, Na at 2.44, Na at 2.45, O at 2.58, Fe at 2.73 Å. The tries that converged had saddles at 2.218, 2.217 and 2.218 eV.

| Path (Å) | x | y | z | Energy (eV) |
| --- | --- | --- | --- | --- |
| 0.00 | -0.883 | 0.215 | 0.011 | 0.787 |
| 0.85 | -0.879 | 0.215 | 0.011 | 0.734 |
| 1.69 | -0.847 | 0.214 | 0.012 | 0.793 |
| 2.52 | -0.639 | 0.207 | 0.007 | 1.578 |
| 3.34 | -0.397 | 0.202 | 0.013 | 2.217 |
| 4.14 | -0.156 | 0.207 | 0.007 | 1.587 |
| 4.95 | 0.056 | 0.214 | 0.011 | 0.805 |
| 5.77 | 0.094 | 0.215 | 0.011 | 0.727 |
| 6.63 | 0.097 | 0.214 | 0.011 | 0.780 |

Hop 34 takes the ion from the site of atom 4 in cell [−1 0 0] to that of atom 4. At the highest image its neighbours are Fe at 1.89, Na at 2.23, Na at 2.38, Na at 2.41, O at 2.76, Na at 2.81 Å. The tries that converged had saddles at 2.194, 2.234 and 2.237 eV.

| Path (Å) | x | y | z | Energy (eV) |
| --- | --- | --- | --- | --- |
| 0.00 | -0.063 | 0.852 | 0.708 | 1.159 |
| 0.94 | -0.063 | 0.853 | 0.707 | 1.124 |
| 1.88 | -0.012 | 0.845 | 0.704 | 1.324 |
| 2.81 | 0.178 | 0.823 | 0.701 | 1.906 |
| 3.73 | 0.439 | 0.813 | 0.707 | 2.194 |
| 4.63 | 0.688 | 0.826 | 0.701 | 1.809 |
| 5.51 | 0.874 | 0.847 | 0.705 | 1.291 |
| 6.39 | 0.916 | 0.853 | 0.707 | 1.122 |
| 7.27 | 0.917 | 0.852 | 0.707 | 1.160 |

Hop 35 takes the ion from the site of atom 7 in cell [−1 0 0] to that of atom 7. At the highest image its neighbours are Fe at 1.91, Cu at 1.97, Cu at 1.97, Na at 2.32, Na at 2.32, O at 2.73 Å. The tries that converged had saddles at 1.572, 1.572 and 1.571 eV.

| Path (Å) | x | y | z | Energy (eV) |
| --- | --- | --- | --- | --- |
| 0.00 | -0.318 | 0.358 | 0.657 | 0.594 |
| 0.82 | -0.315 | 0.357 | 0.657 | 0.571 |
| 1.63 | -0.156 | 0.371 | 0.662 | 1.062 |
| 2.44 | 0.072 | 0.395 | 0.663 | 1.543 |
| 3.24 | 0.196 | 0.400 | 0.662 | 1.571 |
| 4.08 | 0.299 | 0.398 | 0.663 | 1.545 |
| 4.91 | 0.508 | 0.374 | 0.663 | 1.134 |
| 5.75 | 0.674 | 0.357 | 0.656 | 0.570 |
| 6.58 | 0.676 | 0.358 | 0.657 | 0.590 |

Hop 36 takes the ion from the site of atom 10 in cell [−1 0 0] to that of atom 10. At the highest image its neighbours are Fe at 1.80, Na at 2.04, Na at 2.45, Na at 2.47, O at 2.59, Fe at 2.71 Å. The tries that converged had saddles at 2.407, 2.406 and 2.403 eV.

| Path (Å) | x | y | z | Energy (eV) |
| --- | --- | --- | --- | --- |
| 0.00 | -0.385 | 0.208 | 0.841 | 0.768 |
| 0.58 | -0.357 | 0.208 | 0.841 | 0.844 |
| 1.15 | -0.228 | 0.204 | 0.837 | 1.328 |
| 1.73 | -0.066 | 0.201 | 0.838 | 2.055 |
| 2.29 | 0.104 | 0.197 | 0.842 | 2.403 |
| 2.91 | 0.293 | 0.201 | 0.838 | 1.975 |
| 3.53 | 0.471 | 0.205 | 0.838 | 1.184 |
| 4.17 | 0.580 | 0.208 | 0.842 | 0.833 |
| 4.81 | 0.593 | 0.208 | 0.841 | 0.771 |

Hop 37 takes the ion from the site of atom 21 in cell [−1 0 0] to that of atom 21. At the highest image its neighbours are Fe at 1.78, Na at 2.04, Na at 2.36, Na at 2.37, O at 2.65, O at 2.70 Å. The tries that converged had saddles at 2.470, 2.474 and 2.474 eV.

| Path (Å) | x | y | z | Energy (eV) |
| --- | --- | --- | --- | --- |
| 0.00 | -0.482 | 0.014 | 0.018 | 0.857 |
| 0.59 | -0.459 | 0.013 | 0.017 | 0.875 |
| 1.17 | -0.313 | 0.020 | 0.021 | 1.413 |
| 1.73 | -0.155 | 0.026 | 0.017 | 2.196 |
| 2.29 | 0.017 | 0.031 | 0.012 | 2.470 |
| 2.86 | 0.187 | 0.026 | 0.017 | 2.171 |
| 3.42 | 0.339 | 0.020 | 0.021 | 1.379 |
| 3.99 | 0.474 | 0.013 | 0.017 | 0.874 |
| 4.58 | 0.496 | 0.014 | 0.019 | 0.858 |

Hop 38 takes the ion from the site of atom 3 in cell [−1 0 0] to that of atom 3. At the highest image its neighbours are Fe at 1.89, Cu at 1.96, Cu at 1.97, Cu at 2.37, Cu at 2.57, O at 2.65 Å. The tries that converged had saddles at 1.381 and 1.376 eV.

| Path (Å) | x | y | z | Energy (eV) |
| --- | --- | --- | --- | --- |
| 0.00 | -0.327 | 0.353 | 0.983 | 0.014 |
| 0.64 | -0.304 | 0.353 | 0.984 | 0.090 |
| 1.28 | -0.151 | 0.363 | 0.994 | 0.644 |
| 1.90 | 0.039 | 0.377 | 0.999 | 1.208 |
| 2.51 | 0.188 | 0.384 | 0.995 | 1.376 |
| 3.13 | 0.334 | 0.377 | 0.999 | 1.198 |
| 3.76 | 0.511 | 0.363 | 0.994 | 0.638 |
| 4.39 | 0.655 | 0.353 | 0.984 | 0.085 |
| 5.02 | 0.679 | 0.353 | 0.983 | 0.012 |

Hop 39 takes the ion from the site of atom 5 in cell [−1 0 0] to that of atom 5. At the highest image its neighbours are Fe at 1.80, Na at 2.05, Na at 2.46, Na at 2.46, O at 2.63, O at 2.71 Å.

| Path (Å) | x | y | z | Energy (eV) |
| --- | --- | --- | --- | --- |
| 0.00 | -0.987 | 0.004 | 0.848 | 0.966 |
| 0.54 | -0.937 | 0.004 | 0.848 | 1.059 |
| 1.06 | -0.794 | 0.010 | 0.852 | 1.662 |
| 1.57 | -0.641 | 0.014 | 0.850 | 2.459 |
| 2.07 | -0.492 | 0.016 | 0.847 | 2.813 |
| 2.58 | -0.345 | 0.014 | 0.850 | 2.452 |
| 3.09 | -0.193 | 0.009 | 0.852 | 1.642 |
| 3.61 | -0.058 | 0.004 | 0.848 | 1.054 |
| 4.15 | -0.009 | 0.004 | 0.848 | 0.968 |

Hop 40 takes the ion from the site of atom 6 in cell [−1 0 0] to that of atom 6. At the highest image its neighbours are Fe at 1.81, Na at 2.05, Na at 2.55, Na at 2.55, Fe at 2.59, Fe at 2.59 Å. The tries that converged had saddles at 2.677, 2.692 and 2.677 eV.

| Path (Å) | x | y | z | Energy (eV) |
| --- | --- | --- | --- | --- |
| 0.00 | -0.885 | 0.210 | 0.673 | 0.981 |
| 0.79 | -0.888 | 0.210 | 0.672 | 0.945 |
| 1.57 | -0.834 | 0.211 | 0.674 | 1.028 |
| 2.34 | -0.627 | 0.206 | 0.670 | 2.010 |
| 3.10 | -0.400 | 0.201 | 0.675 | 2.677 |
| 3.91 | -0.151 | 0.207 | 0.670 | 1.919 |
| 4.73 | 0.065 | 0.211 | 0.674 | 0.973 |
| 5.54 | 0.098 | 0.210 | 0.672 | 0.949 |
| 6.37 | 0.094 | 0.210 | 0.673 | 0.979 |

Hop 41 takes the ion from the site of atom 8 in cell [−1 0 0] to that of atom 8. At the highest image its neighbours are Fe at 1.85, Na at 2.11, Na at 2.38, Na at 2.39, O at 2.67, O at 2.75 Å. The tries that converged had saddles at 2.350, 2.327 and 2.352 eV.

| Path (Å) | x | y | z | Energy (eV) |
| --- | --- | --- | --- | --- |
| 0.00 | -0.561 | 0.864 | 0.877 | 0.850 |
| 1.09 | -0.555 | 0.863 | 0.877 | 0.866 |
| 2.16 | -0.549 | 0.862 | 0.876 | 0.922 |
| 3.22 | -0.380 | 0.846 | 0.868 | 1.514 |
| 4.28 | -0.081 | 0.832 | 0.876 | 2.327 |
| 5.32 | 0.228 | 0.846 | 0.868 | 1.512 |
| 6.38 | 0.412 | 0.862 | 0.876 | 0.927 |
| 7.46 | 0.420 | 0.863 | 0.877 | 0.875 |
| 8.57 | 0.425 | 0.864 | 0.877 | 0.850 |

Hop 42 takes the ion from the site of atom 9 in cell [−1 0 0] to that of atom 9. At the highest image its neighbours are Fe at 1.80, Na at 2.05, Fe at 2.46, Fe at 2.46, O at 2.65, O at 2.65 Å.

| Path (Å) | x | y | z | Energy (eV) |
| --- | --- | --- | --- | --- |
| 0.00 | 0.010 | 0.997 | 0.516 | 1.006 |
| 0.51 | 0.066 | 0.998 | 0.517 | 1.123 |
| 1.01 | 0.200 | 1.001 | 0.522 | 1.750 |
| 1.51 | 0.348 | 1.001 | 0.523 | 2.578 |
| 2.01 | 0.501 | 1.002 | 0.522 | 3.004 |
| 2.50 | 0.651 | 1.001 | 0.523 | 2.589 |
| 3.00 | 0.798 | 1.001 | 0.522 | 1.763 |
| 3.50 | 0.931 | 0.998 | 0.517 | 1.125 |
| 4.02 | 0.989 | 0.997 | 0.516 | 1.006 |

Hop 43 takes the ion from the site of atom 11 in cell [−1 0 0] to that of atom 11. At the highest image its neighbours are Fe at 1.88, Cu at 1.97, Cu at 1.97, Cu at 2.13, O at 2.63, O at 2.63 Å. The tries that converged had saddles at 1.252, 1.252 and 1.252 eV.

| Path (Å) | x | y | z | Energy (eV) |
| --- | --- | --- | --- | --- |
| 0.00 | -0.827 | 0.349 | 0.817 | 0.014 |
| 0.67 | -0.825 | 0.349 | 0.818 | 0.000 |
| 1.36 | -0.712 | 0.356 | 0.823 | 0.302 |
| 2.05 | -0.500 | 0.370 | 0.833 | 1.018 |
| 2.75 | -0.309 | 0.379 | 0.832 | 1.252 |
| 3.55 | -0.085 | 0.366 | 0.831 | 0.914 |
| 4.34 | 0.137 | 0.352 | 0.819 | 0.075 |
| 5.15 | 0.176 | 0.349 | 0.817 | 0.002 |
| 5.98 | 0.174 | 0.349 | 0.817 | 0.011 |

Hop 44 takes the ion from the site of atom 12 in cell [−1 0 0] to that of atom 12. At the highest image its neighbours are Fe at 1.87, Na at 2.23, Na at 2.32, Na at 2.34, O at 2.75, Na at 2.88 Å. The tries that converged had saddles at 2.126 and 2.187 eV.

| Path (Å) | x | y | z | Energy (eV) |
| --- | --- | --- | --- | --- |
| 0.00 | -0.561 | 0.849 | 0.537 | 1.144 |
| 0.92 | -0.560 | 0.850 | 0.536 | 1.098 |
| 1.84 | -0.521 | 0.841 | 0.533 | 1.254 |
| 2.78 | -0.334 | 0.818 | 0.531 | 1.862 |
| 3.71 | -0.074 | 0.806 | 0.538 | 2.126 |
| 4.57 | 0.166 | 0.818 | 0.534 | 1.788 |
| 5.44 | 0.352 | 0.841 | 0.534 | 1.275 |
| 6.33 | 0.415 | 0.849 | 0.536 | 1.093 |
| 7.22 | 0.413 | 0.849 | 0.537 | 1.143 |

Hop 45 takes the ion from the site of atom 13 in cell [−1 0 0] to that of atom 13. At the highest image its neighbours are Fe at 1.78, Na at 2.03, Na at 2.44, Na at 2.45, O at 2.67, O at 2.71 Å. The tries that converged had saddles at 2.418, 2.405 and 2.405 eV.

| Path (Å) | x | y | z | Energy (eV) |
| --- | --- | --- | --- | --- |
| 0.00 | -0.980 | 0.013 | 0.187 | 0.847 |
| 0.64 | -0.976 | 0.013 | 0.187 | 0.862 |
| 1.27 | -0.857 | 0.018 | 0.191 | 1.207 |
| 1.90 | -0.678 | 0.025 | 0.190 | 2.018 |
| 2.54 | -0.482 | 0.031 | 0.184 | 2.405 |
| 3.25 | -0.274 | 0.024 | 0.190 | 1.928 |
| 3.98 | -0.081 | 0.016 | 0.189 | 1.047 |
| 4.71 | -0.013 | 0.013 | 0.187 | 0.888 |
| 5.44 | -0.008 | 0.014 | 0.188 | 0.848 |

Hop 46 takes the ion from the site of atom 14 in cell [−1 0 0] to that of atom 14. At the highest image its neighbours are Fe at 1.81, Na at 2.05, Fe at 2.36, Fe at 2.36, O at 2.62, O at 2.63 Å.

| Path (Å) | x | y | z | Energy (eV) |
| --- | --- | --- | --- | --- |
| 0.00 | -0.380 | 0.220 | 0.509 | 0.993 |
| 0.67 | -0.377 | 0.220 | 0.509 | 0.976 |
| 1.32 | -0.270 | 0.217 | 0.507 | 1.314 |
| 1.96 | -0.087 | 0.214 | 0.502 | 2.295 |
| 2.58 | 0.106 | 0.212 | 0.503 | 2.785 |
| 3.17 | 0.291 | 0.213 | 0.503 | 2.370 |
| 3.77 | 0.469 | 0.216 | 0.507 | 1.391 |
| 4.39 | 0.595 | 0.220 | 0.510 | 0.965 |
| 5.02 | 0.600 | 0.220 | 0.509 | 0.986 |

Hop 47 takes the ion from the site of atom 15 in cell [−1 0 0] to that of atom 15. At the highest image its neighbours are Fe at 1.83, Na at 2.13, Na at 2.28, Na at 2.28, O at 2.83, O at 2.94 Å. The tries that converged had saddles at 2.042, 2.070 and 2.084 eV.

| Path (Å) | x | y | z | Energy (eV) |
| --- | --- | --- | --- | --- |
| 0.00 | -0.802 | 0.372 | 0.493 | 1.138 |
| 0.84 | -0.803 | 0.371 | 0.493 | 1.088 |
| 1.68 | -0.761 | 0.376 | 0.494 | 1.138 |
| 2.53 | -0.543 | 0.397 | 0.493 | 1.791 |
| 3.38 | -0.298 | 0.405 | 0.486 | 2.042 |
| 4.20 | -0.069 | 0.398 | 0.492 | 1.855 |
| 5.02 | 0.125 | 0.377 | 0.494 | 1.178 |
| 5.85 | 0.174 | 0.371 | 0.493 | 1.090 |
| 6.69 | 0.174 | 0.372 | 0.493 | 1.134 |

Hop 48 takes the ion from the site of atom 16 in cell [−1 0 0] to that of atom 16. At the highest image its neighbours are Fe at 1.88, Cu at 1.96, Cu at 1.97, Cu at 2.27, O at 2.65, O at 2.70 Å. The tries that converged had saddles at 1.427, 1.403 and 1.404 eV.

| Path (Å) | x | y | z | Energy (eV) |
| --- | --- | --- | --- | --- |
| 0.00 | -0.562 | 0.869 | 0.206 | 0.310 |
| 0.78 | -0.563 | 0.870 | 0.206 | 0.297 |
| 1.56 | -0.497 | 0.865 | 0.202 | 0.399 |
| 2.34 | -0.282 | 0.849 | 0.190 | 1.160 |
| 3.12 | -0.080 | 0.837 | 0.192 | 1.403 |
| 3.88 | 0.132 | 0.849 | 0.190 | 1.159 |
| 4.64 | 0.358 | 0.865 | 0.202 | 0.410 |
| 5.41 | 0.433 | 0.870 | 0.206 | 0.291 |
| 6.18 | 0.430 | 0.869 | 0.206 | 0.313 |

Hop 49 takes the ion from the site of atom 21 in cell [0 0 0] to that of atom 2. At the highest image its neighbours are Na at 2.03, Na at 2.03, Fe at 2.37, Fe at 2.41, Na at 2.42, Na at 2.47 Å.

| Path (Å) | x | y | z | Energy (eV) |
| --- | --- | --- | --- | --- |
| 0.00 | 0.505 | 0.015 | 0.018 | 0.781 |
| 0.78 | 0.503 | 0.017 | 0.018 | 0.791 |
| 1.55 | 0.449 | 0.038 | 0.016 | 1.520 |
| 2.32 | 0.356 | 0.070 | 0.013 | 2.770 |
| 3.09 | 0.317 | 0.112 | 0.016 | 3.900 |
| 3.89 | 0.267 | 0.156 | 0.018 | 2.855 |
| 4.71 | 0.169 | 0.189 | 0.012 | 1.610 |
| 5.53 | 0.109 | 0.211 | 0.010 | 0.865 |
| 6.36 | 0.109 | 0.214 | 0.011 | 0.860 |

A hop's forward barrier is its saddle less its start, and its backward one the saddle less its end. The last column is the furthest that any other atom ends from where it began, which is large when the hop rearranges its surroundings.

| Hop | Length (Å) | Start (eV) | Saddle (eV) | End (eV) | Forward (eV) | Back (eV) | Steps | Others move (Å) |
| --- | --- | --- | --- | --- | --- | --- | --- | --- |
| 1 | 2.70 | 0.787 | 1.820 | 0.012 | 1.033 | 1.808 | 99 | 0.50 |
| 2 | 2.72 | 0.812 | 1.678 | 0.012 | 0.866 | 1.667 | 143 | 0.47 |
| 3 | 2.72 | 0.768 | 1.816 | 0.014 | 1.047 | 1.802 | 90 | 0.55 |
| 4 | 2.72 | 0.859 | 2.034 | 0.593 | 1.175 | 1.441 | 156 | 0.21 |
| 5 | 2.73 | 0.980 | 2.111 | 0.013 | 1.132 | 2.099 | 101 | 0.51 |
| 6 | 2.73 | 0.588 | 2.153 | 0.993 | 1.565 | 1.160 | 161 | 0.25 |
| 7 | 2.74 | 0.313 | 2.117 | 0.952 | 1.804 | 1.165 | 147 | 0.28 |
| 8 | 2.74 | 1.007 | 2.342 | 0.733 | 1.335 | 1.609 | 150 | 0.27 |
| 9 | 2.74 | 0.012 | 2.013 | 0.768 | 2.001 | 1.245 | 67 | 0.43 |
| 10 | 2.74 | 0.847 | 2.059 | 0.312 | 1.212 | 1.747 | 131 | 0.44 |
| 11 | 2.75 | 0.898 | 2.183 | 0.595 | 1.285 | 1.588 | 146 | 0.18 |
| 12 | 2.75 | 0.964 | 2.216 | 0.852 | 1.252 | 1.364 | 78 | 0.46 |
| 13 | 2.76 | 0.787 | 1.774 | 0.013 | 0.988 | 1.761 | 157 | 0.38 |
| 14 | 2.78 | 1.134 | 2.388 | 1.013 | 1.254 | 1.376 | 112 | 0.15 |
| 15 | 2.78 | 0.979 | 2.460 | 0.588 | 1.481 | 1.872 | 118 | 0.30 |
| 16 | 2.79 | 0.997 | 2.544 | 1.161 | 1.547 | 1.382 | 145 | 0.16 |
| 17 | 2.79 | 0.844 | 2.471 | 0.860 | 1.627 | 1.611 | 97 | 0.47 |
| 18 | 2.79 | 0.952 | 2.460 | 0.736 | 1.509 | 1.724 | 151 | 0.25 |
| 19 | 2.79 | 0.997 | 2.665 | 1.142 | 1.667 | 1.523 | 245 | 0.19 |
| 20 | 2.80 | 0.813 | 2.634 | 0.829 | 1.821 | 1.805 | 68 | 0.30 |
| 21 | 2.80 | 1.161 | 2.744 | 0.965 | 1.582 | 1.779 | 164 | 0.15 |
| 22 | 2.81 | 1.017 | 2.240 | 0.827 | 1.223 | 1.413 | 110 | 0.35 |
| 23 | 2.82 | 1.007 | 2.550 | 1.141 | 1.543 | 1.409 | 167 | 0.20 |
| 24 | 2.84 | 0.989 | 2.621 | 1.139 | 1.631 | 1.482 | 152 | 0.20 |
| 25 | 2.97 | 0.993 | 2.506 | 1.014 | 1.512 | 1.491 | 111 | 0.16 |
| 26 | 2.98 | 0.308 | 1.429 | 0.525 | 1.121 | 0.903 | 121 | 0.25 |
| 27 | 2.98 | 0.851 | 1.762 | 0.528 | 0.911 | 1.234 | 200 | 0.54 |
| 28 | 2.98 | 0.588 | 1.772 | 0.016 | 1.184 | 1.756 | 132 | 0.56 |
| 29 | 2.99 | 0.998 | 2.688 | 1.001 | 1.690 | 1.687 | 122 | 0.15 |
| 30 | 2.99 | 1.007 | 2.517 | 0.954 | 1.510 | 1.563 | 78 | 0.17 |
| 31 | 3.00 | 0.886 | 2.382 | 1.020 | 1.496 | 1.363 | 120 | 0.15 |
| 32 | 3.00 | 0.998 | 2.956 | 0.997 | 1.958 | 1.959 | 71 | 0.13 |
| 33 | 3.00 | 0.787 | 2.217 | 0.780 | 1.430 | 1.437 | 151 | 0.17 |
| 34 | 3.00 | 1.159 | 2.194 | 1.160 | 1.035 | 1.034 | 176 | 0.13 |
| 35 | 3.00 | 0.594 | 1.571 | 0.590 | 0.976 | 0.981 | 90 | 0.46 |
| 36 | 3.00 | 0.768 | 2.403 | 0.771 | 1.635 | 1.632 | 81 | 0.36 |
| 37 | 3.00 | 0.857 | 2.470 | 0.858 | 1.612 | 1.612 | 98 | 0.16 |
| 38 | 3.00 | 0.014 | 1.376 | 0.012 | 1.362 | 1.364 | 80 | 0.57 |
| 39 | 3.00 | 0.966 | 2.813 | 0.968 | 1.847 | 1.845 | 68 | 0.14 |
| 40 | 3.00 | 0.981 | 2.677 | 0.979 | 1.696 | 1.698 | 169 | 0.14 |
| 41 | 3.00 | 0.850 | 2.327 | 0.850 | 1.477 | 1.476 | 151 | 0.59 |
| 42 | 3.00 | 1.006 | 3.004 | 1.006 | 1.998 | 1.998 | 60 | 0.14 |
| 43 | 3.00 | 0.014 | 1.252 | 0.011 | 1.238 | 1.241 | 143 | 0.55 |
| 44 | 3.00 | 1.144 | 2.126 | 1.143 | 0.982 | 0.983 | 174 | 0.23 |
| 45 | 3.00 | 0.847 | 2.405 | 0.848 | 1.558 | 1.557 | 91 | 0.36 |
| 46 | 3.00 | 0.993 | 2.785 | 0.986 | 1.792 | 1.799 | 116 | 0.14 |
| 47 | 3.00 | 1.138 | 2.042 | 1.134 | 0.903 | 0.907 | 124 | 0.19 |
| 48 | 3.00 | 0.310 | 1.403 | 0.313 | 1.093 | 1.090 | 97 | 0.37 |
| 49 | 3.48 | 0.781 | 3.900 | 0.860 | 3.119 | 3.040 | 92 | 0.15 |

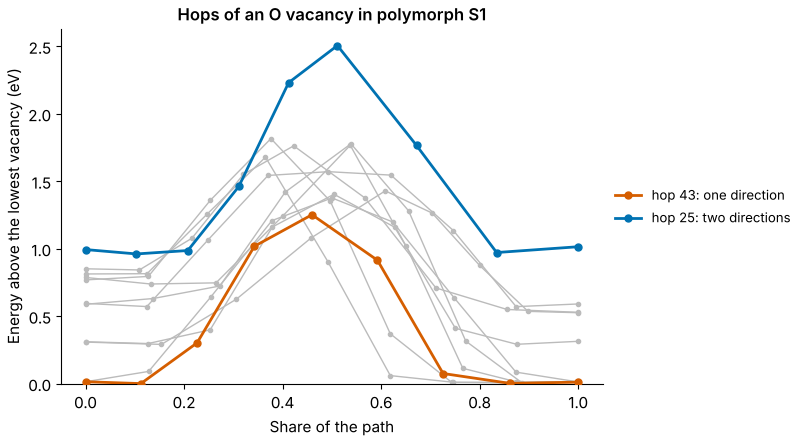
The energy along the ten lowest hops of an O vacancy in polymorph S1, and 1 more that opens a way across, with a point for each image of the band. The coloured ones are those that first open a way across the crystal.

The ends also give a vacancy's energy on each kind of site. Where the lowest and highest differ, the vacancy can relax in more than one way.

| Atoms | Lowest end (eV) | Highest end (eV) |
| --- | --- | --- |
| 11 | 0.011 | 0.016 |
| 19 | 0.012 | 0.013 |
| 3 | 0.012 | 0.014 |
| 16 | 0.308 | 0.313 |
| 24 | 0.525 | 0.595 |
| 7 | 0.588 | 0.594 |
| 20 | 0.733 | 0.736 |
| 10 | 0.768 | 0.771 |
| 2 | 0.780 | 0.787 |
| 18 | 0.812 | 0.886 |
| 23 | 0.827 | 0.829 |
| 8 | 0.844 | 0.852 |
| 13 | 0.847 | 0.898 |
| 21 | 0.857 | 0.860 |
| 17 | 0.952 | 0.954 |
| 5 | 0.964 | 0.968 |
| 6 | 0.979 | 0.981 |
| 14 | 0.986 | 0.993 |
| 1 | 0.997 | 0.998 |
| 9 | 1.001 | 1.007 |
| 22 | 1.013 | 1.020 |
| 15 | 1.134 | 1.139 |
| 12 | 1.141 | 1.144 |
| 4 | 1.159 | 1.161 |

An easy hop may only rattle a vacancy between two sites. So the hops and their copies under the symmetry were added in order of their saddles, until they joined a site to its own image in another cell. That saddle, measured from the lowest vacancy, is the barrier to crossing the crystal.

| Crosses | Barrier (eV) | Set by hop |
| --- | --- | --- |
| along [1 0 0] | 1.252 | 43 |
| within the (0 1 0) planes | 2.506 | 25 |

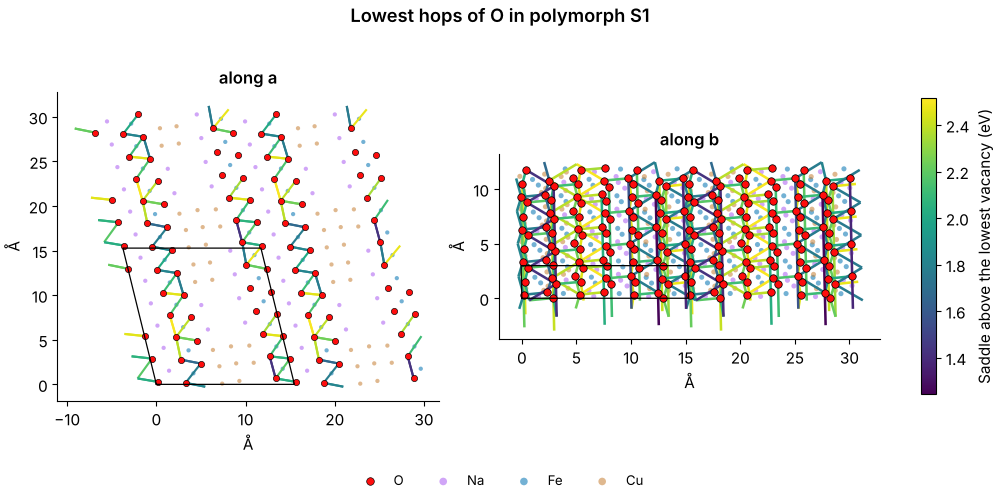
The O sites of polymorph S1 (outlined) and the hops between them whose saddles lie at most 2.51 eV above the lowest vacancy, drawn as straight lines and coloured by that height. They cross the crystal within the (0 1 0) planes. The black outline is the smallest cell (a, b, c = 3.00, 15.55, 15.73 Å; α, β, γ = 104°, 90°, 96°), whose axes needn't be the conventional cell's. Hops that overlap in projection may lie at different depths.

An O vacancy crosses the crystal along [1 0 0] over 1.25 eV and within the (0 1 0) planes over 2.51 eV. No chain of the hops tried crosses it in the third direction.

With no vacancies put in, no diffusion of O through the framework was resolved in 40 ps at up to 1450 K.

No run with vacancies was made.

In the bands of Cu and O taken together the potential warned, for 100% of the configurations, that its answers are less reliable.

In the bands of Na and Fe taken together the potential warned, for 100% of the configurations, that its answers are less reliable.

In the bands of Na and Fe taken together the potential warned, for 1% of the configurations, that two atoms were unusually close.

Further known sources of error: forms, sites, paths or phases that the search missed.
